# Bound pairs of defects: ZrTa2In3F23, polymorph F2

The nominal charges in ZrTa2In3F23 are Zr +4, Ta +5, In +3 and F -1.

Defects of opposite charge attract, and two antisites that undo each other can sit side by side. So the cheapest neutral exchanges or pairs of vacancies were put in one cell and relaxed, the first on its chosen site and the second on the nearest site of its kind. A vacancy near its own interstitial wasn't tried. Such a pair may heal, but where it doesn't it can be much cheaper than the two apart. Such a cell is neutral, but its dipole still meets its images. That is taken away as for two point charges, of the size that the two have when apart, in the static permittivity, and half of it joins the error bar, taken at their nominal charges if those are larger.

The supercell of 116 atoms, the settings of VASP's r²SCAN+rVV10, the formation energy and the crystal's chemical potentials are those of the native point defects. There the perfect cell's energy was −1382.5077 eV, and HSE06's band edges gave E_v = −2.886 eV and a gap of 6.95 eV.

## The In-on-Zr antisite with the Zr-on-In antisite

The two sites are 3.57 Å apart in the perfect crystal. VASP printed this energy after each step of the relaxation, in eV, and then these last iterations.

```
   1 F= -.13806956E+04 E0= -.13806956E+04  d E =-.540607E-37
   1 F= -.13814655E+04 E0= -.13814655E+04  d E =-.138147E+04
   2 F= -.13821130E+04 E0= -.13821130E+04  d E =-.138211E+04
   3 F= -.13821803E+04 E0= -.13821803E+04  d E =-.138218E+04
   4 F= -.13822064E+04 E0= -.13822064E+04  d E =-.138221E+04
   5 F= -.13822117E+04 E0= -.13822117E+04  d E =-.138221E+04
   6 F= -.13822070E+04 E0= -.13822070E+04  d E =-.138221E+04
   7 F= -.13822057E+04 E0= -.13822057E+04  d E =-.138221E+04
   8 F= -.13822132E+04 E0= -.13822132E+04  d E =-.138221E+04
   9 F= -.13822173E+04 E0= -.13822173E+04  d E =-.138222E+04
  10 F= -.13822191E+04 E0= -.13822191E+04  d E =-.138222E+04
  11 F= -.13822198E+04 E0= -.13822198E+04  d E =-.138222E+04
   1 F= -.13822203E+04 E0= -.13822203E+04  d E =-.926091E-18

       N       E                     dE             d eps       ncg     rms          rms(c)
...
DAV:   4    -0.138222150670E+04    0.95420E-02   -0.57198E-02  1272   0.937E-01    0.348E-01
DAV:   5    -0.138222231744E+04   -0.81074E-03   -0.18514E-02  1080   0.299E-01    0.247E-01
DAV:   6    -0.138222110107E+04    0.12164E-02   -0.16036E-02  1224   0.286E-01    0.187E-01
DAV:   7    -0.138222057446E+04    0.52662E-03   -0.20810E-03   960   0.151E-01    0.119E-01
DAV:   8    -0.138222023975E+04    0.33470E-03   -0.36316E-03  1008   0.192E-01    0.820E-02
DAV:   9    -0.138222027934E+04   -0.39583E-04   -0.88284E-04   680   0.728E-02
   1 F= -.13822203E+04 E0= -.13822203E+04  d E =-.926091E-18

  free  energy   TOTEN  =     -1382.22027934 eV
  energy  without entropy=    -1382.22027934  energy(sigma->0) =    -1382.22027934
```

With the other k-point the same atoms gave this.

```
   1 F= -.13821529E+04 E0= -.13821529E+04  d E =-.627825E-11
```

Among the native defects, the two relaxed states gave these values.

| State | E_defect − E_perfect (eV) | Far atoms' constant (V) | E_corr (eV) | E_f against the pure elements, at E_F = 0 (eV) |
|---|---|---|---|---|
| In-on-Zr antisite at −1 | 8.777 | −0.030 | 0.222 | 11.57 |
| Zr-on-In antisite at +1 | −8.343 | 0.054 | 0.197 | −10.71 |

The pair's cell lies −1382.2203 − (−1382.5077) = 0.287 eV from the perfect one, and its largest force ended at 0.066 eV/Å. The relaxation and the second sampling of k took 49 min of wall time on 16 CPU cores. Far apart the two are cheapest at charges −1 and +1, where they cost (8.777) + (0.222) + (−8.343) + (0.197) = 0.853 eV, counting each one's difference and its correction. Two such point charges attract by 0.666 eV among their images and by 0.632 eV alone, so +0.034 eV is added to the pair's cell. Their binding energy is 0.853 − (0.321) = 0.53 ± 0.13 eV, where a positive value means that they attract. The error bar covers the k-points, the corrections and the three relaxations, and leaves out strain between images and the functional. An exchange adds and removes nothing, so the pair costs 0.32 eV under any conditions.

## The Ta-on-Zr antisite with the Zr-on-Ta antisite

The two sites are 5.39 Å apart in the perfect crystal. VASP printed this energy after each step of the relaxation, in eV, and then these last iterations.

```
   1 F= -.13789195E+04 E0= -.13789195E+04  d E =-.122021E-18
   1 F= -.13807415E+04 E0= -.13807415E+04  d E =-.138074E+04
   2 F= -.13814668E+04 E0= -.13814668E+04  d E =-.138147E+04
   3 F= -.13815771E+04 E0= -.13815771E+04  d E =-.138158E+04
   4 F= -.13816287E+04 E0= -.13816287E+04  d E =-.138163E+04
   5 F= -.13816500E+04 E0= -.13816500E+04  d E =-.138165E+04
   6 F= -.13816749E+04 E0= -.13816749E+04  d E =-.138167E+04
   7 F= -.13816989E+04 E0= -.13816989E+04  d E =-.138170E+04
   8 F= -.13817087E+04 E0= -.13817087E+04  d E =-.138171E+04
   9 F= -.13817223E+04 E0= -.13817223E+04  d E =-.138172E+04
  10 F= -.13817324E+04 E0= -.13817324E+04  d E =-.138173E+04
  11 F= -.13817405E+04 E0= -.13817405E+04  d E =-.138174E+04
  12 F= -.13817464E+04 E0= -.13817464E+04  d E =-.138175E+04
  13 F= -.13817527E+04 E0= -.13817527E+04  d E =-.138175E+04
  14 F= -.13817412E+04 E0= -.13817412E+04  d E =-.138174E+04
  15 F= -.13817582E+04 E0= -.13817582E+04  d E =-.138176E+04
  16 F= -.13817589E+04 E0= -.13817589E+04  d E =-.138176E+04
  17 F= -.13817598E+04 E0= -.13817598E+04  d E =-.138176E+04
   1 F= -.13817608E+04 E0= -.13817608E+04  d E =-.443477E-51

       N       E                     dE             d eps       ncg     rms          rms(c)
...
DAV:   4    -0.138176278764E+04    0.10608E-01   -0.15422E-01  1040   0.116E+00    0.424E-01
DAV:   5    -0.138176235904E+04    0.42860E-03   -0.31153E-02  1168   0.451E-01    0.264E-01
DAV:   6    -0.138176184938E+04    0.50967E-03   -0.19830E-02  1144   0.321E-01    0.213E-01
DAV:   7    -0.138176124580E+04    0.60357E-03   -0.33943E-03  1024   0.174E-01    0.147E-01
DAV:   8    -0.138176098450E+04    0.26130E-03   -0.34214E-03   880   0.157E-01    0.980E-02
DAV:   9    -0.138176083681E+04    0.14770E-03   -0.38983E-04   568   0.913E-02
   1 F= -.13817608E+04 E0= -.13817608E+04  d E =-.443477E-51

  free  energy   TOTEN  =     -1381.76083681 eV
  energy  without entropy=    -1381.76083681  energy(sigma->0) =    -1381.76083681
```

With the other k-point the same atoms gave this.

```
   1 F= -.13816908E+04 E0= -.13816908E+04  d E =-.509961E-18
```

Among the native defects, the two relaxed states gave these values.

| State | E_defect − E_perfect (eV) | Far atoms' constant (V) | E_corr (eV) | E_f against the pure elements, at E_F = 0 (eV) |
|---|---|---|---|---|
| Ta-on-Zr antisite at +1 | −25.360 | 0.096 | 0.156 | −2.21 |
| Zr-on-Ta antisite at −1 | 26.133 | −0.063 | 0.188 | 3.33 |

The pair's cell lies −1381.7608 − (−1382.5077) = 0.747 eV from the perfect one, and its largest force ended at 0.059 eV/Å. The relaxation and the second sampling of k took 31 min of wall time on 16 CPU cores. Far apart the two are cheapest at charges +1 and −1, where they cost (−25.360) + (0.156) + (26.133) + (0.188) = 1.117 eV, counting each one's difference and its correction. Two such point charges attract by 0.432 eV among their images and by 0.419 eV alone, so +0.014 eV is added to the pair's cell. Their binding energy is 1.117 − (0.761) = 0.36 ± 0.11 eV, where a positive value means that they attract. The error bar covers the k-points, the corrections and the three relaxations, and leaves out strain between images and the functional. An exchange adds and removes nothing, so the pair costs 0.76 eV under any conditions.

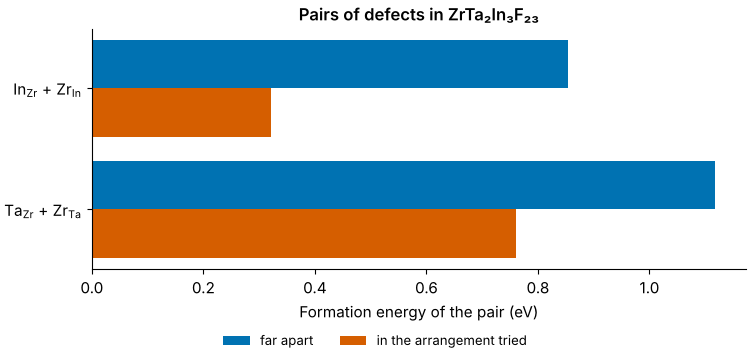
Each neutral pair's formation energy with its two defects far apart, and with the second on the nearest site of its kind to the first one's chosen site, which needn't be the closest pair in the crystal. The difference is their binding energy. A subscript is the site.

One arrangement of each pair was tried: the first defect on its chosen site, and the second on the nearest to that, which needn't be its own best. Another may bind more strongly.
